# Adsorption of small molecules: Mn5Co3F26, polymorph F2

The nominal charges in Mn5Co3F26 are Mn +4, Co +2 and F -1.

## Set-up

The slabs are cut from polymorph F2, in its state F2-14, as DFT relaxed it. Its indices are those of the surface energies.

The adsorption energy is E = E_both − E_slab − E_molecule, which is negative where the molecule binds. It bears on how the crystal takes to air, and on its use as a sensor or a catalyst.

The face is (001), on its best cut. It is the upper side of the (001) slab, whose other side differs and isn't searched. It is in a slab of 136 atoms whose surface cell is 9.91 by 10.46 Å at 90.0°, with one molecule in it. The sites are searched in PET-MAD, an open machine-learned potential trained on r²SCAN, with the D3 dispersion correction added. In each try the molecule is turned at random, lowered at a random place until it touches, and relaxed together with 0 of the slab's atoms. Those over 4 Å under the top are held. So are the magnetic atoms and their nearest neighbours, out to 1.15 times each one's shortest distance, where PET-OMat had relaxed them, since PET-MAD has no spin. Any binding to them is therefore unsure, in either direction. Water is also started split, as OH and H. A molecule counts as split if its own bonds have changed. After each try the molecule is taken away and the face relaxed again. If that lies over 0.05 eV under the clean face, the molecule has also set off a change of the face, and E_slab is the changed face's energy. A try doesn't count if it gains over 6 eV, if it only swaps an H with the slab, or if the molecule or a piece of it ends over 4.5 Å from the slab.

## The search

PET-MAD returned −810.9676 eV for the clean slab, and the following for the molecules alone.

| Molecule | Energy (eV) | Bonds (Å) |
| --- | --- | --- |
| H₂O | −15.3019 | O–H 0.96, O–H 0.96 |
| CO₂ | −24.7570 | C–O 1.16, C–O 1.16 |
| CO | −16.0395 | O–C 1.13 |
| NH₃ | −20.7768 | N–H 1.01, N–H 1.01, N–H 1.01 |

### H₂O

The contacts are the shortest distance from each of the molecule's elements to the slab, and name the molecule's atom first. The height is its mean above the face's outermost atom.

| Started | Ended | Energy (eV) | E_slab (eV) | Adsorption energy (eV) | Its bonds (Å) | Closest contacts (Å) | Height (Å) | Face's largest move (Å) | Counts |
| --- | --- | --- | --- | --- | --- | --- | --- | --- | --- |
| whole | whole | −826.7118 | −810.9676 | −0.442 | O–H 0.96, O–H 0.96 | H–F 2.16, O–F 3.06 | 1.82 | 0.00 | yes |
| whole | whole | −826.6994 | −810.9676 | −0.430 | O–H 0.96, O–H 0.96 | H–F 2.31, O–F 3.07 | 1.70 | 0.00 | yes |
| split | whole | −826.6977 | −810.9676 | −0.428 | O–H 0.96, O–H 0.96 | H–F 2.22, O–F 2.93 | 1.82 | 0.00 | yes |
| whole | whole | −826.6736 | −810.9676 | −0.404 | O–H 0.96, O–H 0.96 | H–F 2.73, O–F 2.92 | 1.82 | 0.00 | yes |
| whole | whole | −826.6734 | −810.9676 | −0.404 | O–H 0.96, O–H 0.96 | H–F 2.31, O–F 2.81 | 1.87 | 0.00 | yes |
| whole | whole | −826.6729 | −810.9676 | −0.403 | O–H 0.96, O–H 0.96 | H–F 2.32, O–F 3.07 | 1.73 | 0.00 | yes |
| split | whole | −826.6397 | −810.9676 | −0.370 | O–H 0.96, O–H 0.96 | H–F 2.68, O–F 3.04 | 2.48 | 0.00 | yes |
| whole | whole | −826.6351 | −810.9676 | −0.366 | O–H 0.96, O–H 0.96 | H–F 2.75, O–F 3.28 | 2.81 | 0.00 | yes |
| whole | whole | −826.6225 | −810.9676 | −0.353 | O–H 0.96, O–H 0.96 | H–F 2.38, O–F 3.21 | 2.76 | 0.00 | yes |
| split | whole | −826.5589 | −810.9676 | −0.289 | O–H 0.96, O–H 0.96 | H–F 2.15, O–F 3.00 | 2.62 | 0.00 | yes, though still falling |
| split | split | −822.5916 | −810.9676 | 3.678 | O–H 0.95 | H–F 1.02, O–F 2.14 | 0.29 | 0.00 | yes, though still falling |
| split | split | −822.4057 | −810.9676 | 3.864 | O–H 0.97 | H–F 0.97, O–F 1.82 | −0.06 | 0.00 | yes |
| split | split | −822.2909 | −810.9676 | 3.979 | O–H 0.97 | H–F 0.96, O–F 2.33 | 0.51 | 0.00 | yes |
| split | split | −820.1801 | −810.9676 | 6.089 | O–H 1.01 | H–F 1.88, O–F 2.17 | 0.99 | 0.00 | yes, though still falling |

### CO₂

| Started | Ended | Energy (eV) | E_slab (eV) | Adsorption energy (eV) | Its bonds (Å) | Closest contacts (Å) | Height (Å) | Face's largest move (Å) | Counts |
| --- | --- | --- | --- | --- | --- | --- | --- | --- | --- |
| whole | whole | −836.1209 | −810.9676 | −0.396 | C–O 1.16, C–O 1.16 | C–F 2.80, O–F 2.85 | 2.20 | 0.00 | yes |
| whole | whole | −836.1199 | −810.9676 | −0.395 | C–O 1.16, C–O 1.16 | C–F 2.82, O–F 2.82 | 2.25 | 0.00 | yes |
| whole | whole | −836.1181 | −810.9676 | −0.394 | C–O 1.16, C–O 1.16 | O–F 2.83, C–F 3.20 | 2.49 | 0.00 | yes |
| whole | whole | −836.0788 | −810.9676 | −0.354 | C–O 1.16, C–O 1.16 | O–F 2.88, C–F 2.95 | 2.03 | 0.00 | yes |
| whole | whole | −836.0786 | −810.9676 | −0.354 | C–O 1.16, C–O 1.16 | O–F 2.87, C–F 2.96 | 2.08 | 0.00 | yes |
| whole | whole | −836.0727 | −810.9676 | −0.348 | C–O 1.16, C–O 1.16 | O–F 2.88, C–F 3.10 | 2.63 | 0.00 | yes |
| whole | whole | −835.9869 | −810.9676 | −0.262 | C–O 1.16, C–O 1.16 | C–F 2.78, O–F 2.91 | 2.67 | 0.00 | yes |

### CO

| Started | Ended | Energy (eV) | E_slab (eV) | Adsorption energy (eV) | Its bonds (Å) | Closest contacts (Å) | Height (Å) | Face's largest move (Å) | Counts |
| --- | --- | --- | --- | --- | --- | --- | --- | --- | --- |
| whole | whole | −827.2595 | −810.9676 | −0.252 | O–C 1.12 | O–F 2.90, C–F 3.05 | 2.13 | 0.00 | yes |
| whole | whole | −827.2442 | −810.9676 | −0.237 | O–C 1.12 | C–F 3.10, O–F 3.16 | 2.44 | 0.00 | yes |
| whole | whole | −827.2353 | −810.9676 | −0.228 | O–C 1.13 | C–F 3.04, O–F 3.26 | 2.12 | 0.00 | yes |
| whole | whole | −827.2347 | −810.9676 | −0.228 | O–C 1.13 | O–F 2.87, C–F 3.11 | 2.18 | 0.00 | yes |
| whole | whole | −827.2291 | −810.9676 | −0.222 | O–C 1.13 | C–F 3.21, O–F 3.30 | 2.17 | 0.00 | yes |
| whole | whole | −827.2097 | −810.9676 | −0.203 | O–C 1.12 | C–F 2.95, O–F 2.99 | 2.81 | 0.00 | yes |
| whole | whole | −827.2054 | −810.9676 | −0.198 | O–C 1.12 | C–F 2.95, O–F 3.01 | 2.86 | 0.00 | yes |

### NH₃

| Started | Ended | Energy (eV) | E_slab (eV) | Adsorption energy (eV) | Its bonds (Å) | Closest contacts (Å) | Height (Å) | Face's largest move (Å) | Counts |
| --- | --- | --- | --- | --- | --- | --- | --- | --- | --- |
| whole | whole | −832.4254 | −810.9676 | −0.681 | N–H 1.00, N–H 1.01, N–H 1.01 | H–F 2.13, N–F 2.64 | 1.61 | 0.00 | yes |
| whole | whole | −832.4167 | −810.9676 | −0.672 | N–H 1.01, N–H 1.01, N–H 1.01 | H–F 2.10, N–F 2.84 | 1.70 | 0.00 | yes |
| whole | whole | −832.3883 | −810.9676 | −0.644 | N–H 1.00, N–H 1.00, N–H 1.01 | H–F 2.18, N–F 2.82 | 1.46 | 0.00 | yes |
| whole | whole | −832.2884 | −810.9676 | −0.544 | N–H 1.00, N–H 1.00, N–H 1.01 | H–F 2.18, N–F 2.99 | 1.75 | 0.00 | yes |
| whole | whole | −832.2835 | −810.9676 | −0.539 | N–H 1.00, N–H 1.01, N–H 1.01 | H–F 2.15, N–F 2.82 | 1.84 | 0.00 | yes |
| whole | whole | −832.2378 | −810.9676 | −0.493 | N–H 1.01, N–H 1.01, N–H 1.01 | H–F 2.66, N–F 3.21 | 2.85 | 0.00 | yes |
| whole | whole | −832.1836 | −810.9676 | −0.439 | N–H 1.01, N–H 1.01, N–H 1.01 | H–F 2.03, N–F 3.03 | 2.92 | 0.00 | yes |

For the most strongly bound try, NH₃, E = −832.4254 − (−810.9676) − (−20.7768) = −0.681 eV. The whole search took 4 minutes on a machine with 60 CPU cores.

## Result

| Molecule | PET-MAD (eV) | Closest contacts (Å) |
| --- | --- | --- |
| NH₃ | −0.68 | H–F 2.13, N–F 2.64 |
| H₂O | −0.44 | H–F 2.16, O–F 3.06 |
| CO₂ | −0.40 | C–F 2.80, O–F 2.85 |
| CO | −0.25 | O–F 2.90, C–F 3.05 |
| H₂O, split | 3.68 or lower | H–F 1.02, O–F 2.14 |

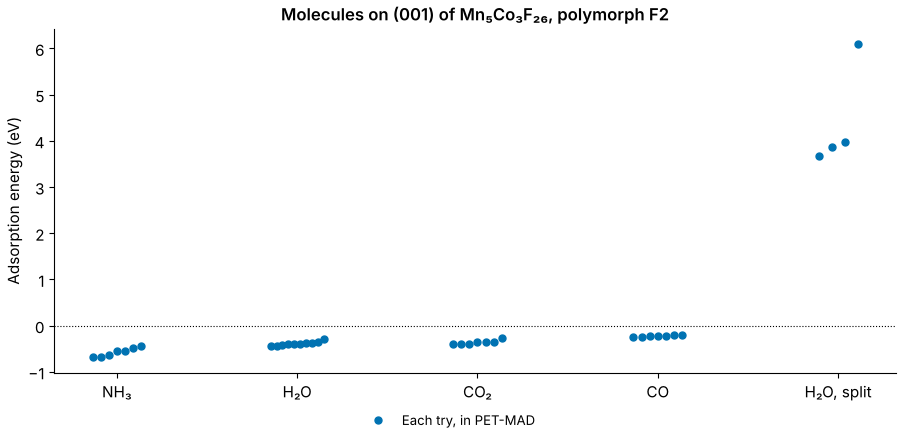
The adsorption energy at the end of each try that counts. Below zero the molecule is bound.

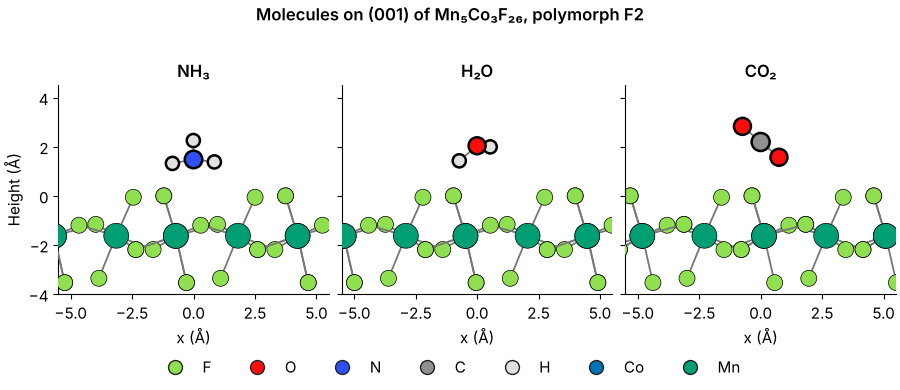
The geometries of the most strongly bound molecules in PET-MAD, seen along y, with a slice of the slab 7.2 Å deep. The molecule's atoms have heavy outlines and are drawn in front, and heights are from the face's outermost atom, which can lie outside the slice.

## Limits

These are static energies at 0 K for one molecule in each cell, with no zero-point energy or entropy. No barrier to splitting was calculated, and a search from random starts can miss the lowest site. Molecules with a spin, such as O₂, were left out, as PET-MAD has none. CO₂ was only started straight, and its lowest try stayed nearly so. Bent and bonded to the face, it might bind far more strongly. The lowest try of H₂O, split hadn't finished relaxing, so its energy is an upper bound in PET-MAD. No try has a value in DFT, so these have no error bar.

## Warnings and later runs

These are from the report's output for this calculation, and apply here too.

PET-MAD usually overbinds CO₂. On other faces, DFT bound it more weakly in 95% of 257 checks, by a median of 0.15 eV, or 28%.
